# Raman spectra of a single crystal: NiH2BrN, polymorph S53

The nominal charges in NiH2BrN are Ni +2, H +1, Br -1 and N -3.

The modes are from r²SCAN+rVV10 with a Hubbard U of 4.32 eV on Ni, and the response to a field from HSE06, in our DFT code. The log of the vibrations tells of the spins and the U.

A single crystal shows a mode's Raman tensor entry by entry. With the laser polarised along i and the analyser along j, a line's area goes as the square of the entry ij, summed over a degenerate mode's partners, times (ν₀ − ν)⁴ (n + 1)/ν, as in a powder. So turning the crystal sorts the lines by symmetry. The tensors are those calculated for the Raman spectrum, in the Cartesian axes of the relaxed cell, and are printed in its log.

The largest area is that of the mode at 3457 cm⁻¹ (A1g) in the geometry zz, where the squared entry is 151.5437 Å⁴/amu. With that as 100, at 532 nm and 300 K, the areas are:

| cm⁻¹ | Symmetry | xx | yy | zz | yz | xz | xy |
| --- | --- | --- | --- | --- | --- | --- | --- |
| 54.4 | Eg | 0.0 | 0.0 | 0.0 | 0.9 | 0.9 | 0.0 |
| 69.5 | B1g | 17.6 | 17.6 | 0.0 | 0.0 | 0.0 | 0.0 |
| 81.5 | Eg | 0.0 | 0.0 | 0.0 | 7.8 | 7.8 | 0.0 |
| 106.7 | Eg | 0.0 | 0.0 | 0.0 | 40.7 | 40.7 | 0.0 |
| 124.8 | B1g | 2.5 | 2.5 | 0.0 | 0.0 | 0.0 | 0.0 |
| 128.7 | A1g | 2.1 | 2.1 | 87.2 | 0.0 | 0.0 | 0.0 |
| 153.9 | B2g | 0.0 | 0.0 | 0.0 | 0.0 | 0.0 | 20.4 |
| 195.5 | A1g | 2.6 | 2.6 | 11.9 | 0.0 | 0.0 | 0.0 |
| 231.0 | Eg | 0.0 | 0.0 | 0.0 | 10.4 | 10.4 | 0.0 |
| 490.8 | B1g | 2.3 | 2.3 | 0.0 | 0.0 | 0.0 | 0.0 |
| 499.7 | A1g | 26.8 | 26.8 | 7.1 | 0.0 | 0.0 | 0.0 |
| 554.2 | B2g | 0.0 | 0.0 | 0.0 | 0.0 | 0.0 | 3.3 |
| 599.3 | Eg | 0.0 | 0.0 | 0.0 | 4.2 | 4.2 | 0.0 |
| 802.7 | Eg | 0.0 | 0.0 | 0.0 | 0.1 | 0.1 | 0.0 |
| 898.8 | B1g | 25.2 | 25.2 | 0.0 | 0.0 | 0.0 | 0.0 |
| 1599.7 | B2g | 0.0 | 0.0 | 0.0 | 0.0 | 0.0 | 11.0 |
| 1613.5 | A1g | 0.0 | 0.0 | 12.3 | 0.0 | 0.0 | 0.0 |
| 3454.9 | B2g | 0.0 | 0.0 | 0.0 | 0.0 | 0.0 | 27.5 |
| 3456.9 | A1g | 69.2 | 69.2 | 100.0 | 0.0 | 0.0 | 0.0 |
| 3518.8 | Eg | 0.0 | 0.0 | 0.0 | 51.2 | 51.2 | 0.0 |

The Raman tensors are static ones, which hold for a laser well below the crystal's electronic transitions. On its k-mesh, r²SCAN+rVV10+U gives a gap of 2.25 eV and a smallest direct gap of 3.48 eV. The HSE06 run for the field gives a gap of 2.79 eV on its own mesh. The laser's 2.33 eV lies within the range of these gaps, so the light may be absorbed, and the scattering may be resonant or nearly so.

These gaps are only a guide to where absorption starts, since semilocal functionals tend to make gaps too small, a k-mesh can miss the band edges, and excitons are left out. The modes' frequencies and symmetries don't depend on the laser, but the strengths are those of scattering far from resonance, and a spectrum measured with this laser may have different ones.

A band gap doesn't give the energies of any transitions within the d shell of Ni, which can lie below it. One near the laser's energy could change the lines' strengths.

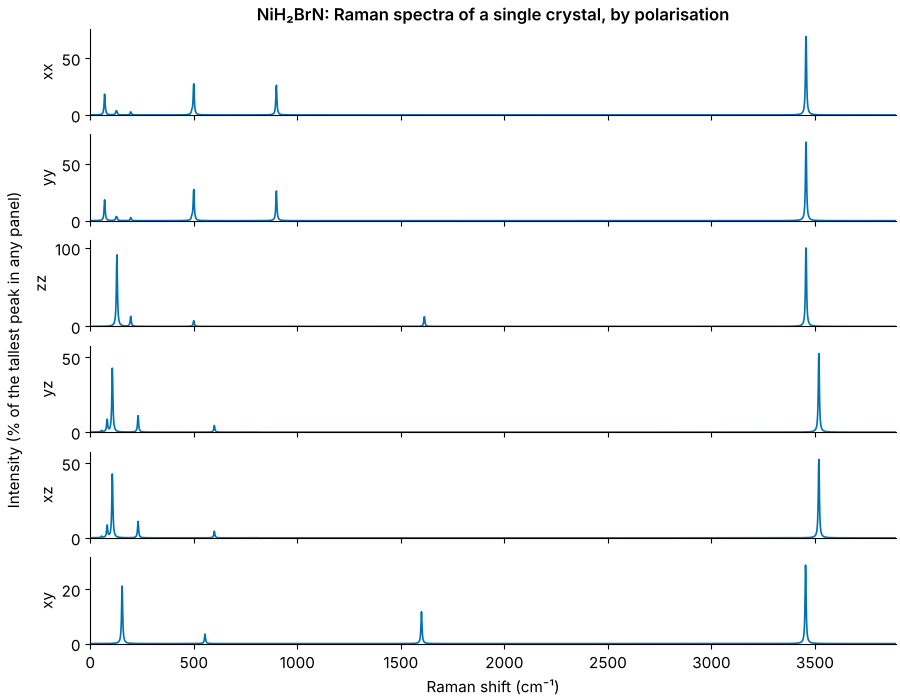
The Raman spectra of a single crystal of polymorph S53 of NiH2BrN at 532 nm and 300 K, with resonance left out. Each panel's two letters are the Cartesian axes along which the incoming and the scattered light are polarised, and each has its own scale. Lines are drawn 6 cm⁻¹ wide.
